# Inelastic neutron scattering: Cs15Na3Nb2V2AsPO24, polymorph S155

The nominal charges in Cs15Na3Nb2V2AsPO24 are Cs +1, Na +1, Nb +5, V +5, As +5, P +5 and O -2.

The phonons here are calculated in the learned interatomic potential that was used for the structure search.

A neutron that creates a phonon loses that phonon's energy, so the scattering at each momentum transfer Q maps the spectrum. For one mode of angular frequency ω and eigenvector e, the strength is |Σ b·exp(−Q·U·Q/2)·(Q·e)/√m|²·(n + 1)·ħ/(2ω). Σ runs over the primitive cell's N atoms, b is the natural element's coherent scattering length in pymatgen's table, U the atom's mean square displacement, m its mass and n the mode's occupation. The dynamical matrix is taken at Q with the atoms' positions in its phases, so e already holds the phase factor through which the atoms interfere. S(Q, E) is the sum of the strengths in an energy bin, averaged over the directions of Q, and divided by N and by the bin's width. Modes under 0.1 THz are left out.

## Polymorph S155

The phonons are the learned potential's, from a supercell of 1872 atoms. In each of 40 shells of Q, 0.25 1/Å thick, 100 vectors were drawn at random. The table gives S(Q, E) in thousandths of fm² per meV and atom, averaged over ranges of Q in 1/Å. Empty rows are skipped. Below the optical modes the scattering comes from few of the vectors, and is the least sure. Warming fills the low modes, but its thermal factor also weakens every one-phonon line, so the warm spectrum can lie under the cold one at high energies.

| Energy (meV) | 20 K, Q 0 to 2 | 20 K, Q 2 to 4 | 20 K, Q 4 to 6 | 20 K, Q 6 to 8 | 20 K, Q 8 to 10 | 300 K, Q 2 to 10 |
| --- | --- | --- | --- | --- | --- | --- |
| 0.0 to 2.6 | 1.9 | 26.5 | 62.8 | 126.5 | 167.1 | 296.2 |
| 2.6 to 5.2 | 5.3 | 59.5 | 154.0 | 270.5 | 376.5 | 435.3 |
| 5.2 to 7.9 | 6.3 | 54.3 | 145.1 | 247.7 | 359.7 | 310.8 |
| 7.9 to 10.5 | 4.6 | 39.4 | 104.1 | 178.5 | 253.4 | 170.1 |
| 10.5 to 13.1 | 5.5 | 42.9 | 108.5 | 188.0 | 251.9 | 139.0 |
| 13.1 to 15.7 | 5.6 | 45.5 | 113.1 | 188.8 | 260.0 | 132.2 |
| 15.7 to 18.3 | 4.9 | 40.2 | 102.6 | 166.2 | 226.8 | 108.4 |
| 18.3 to 21.0 | 3.1 | 24.3 | 61.7 | 100.1 | 140.5 | 61.0 |
| 21.0 to 23.6 | 0.7 | 5.0 | 12.7 | 21.4 | 29.8 | 12.8 |
| 23.6 to 26.2 | 0.7 | 4.0 | 10.0 | 18.0 | 24.3 | 9.8 |
| 26.2 to 28.8 | 0.8 | 4.9 | 13.0 | 20.8 | 31.2 | 11.6 |
| 28.8 to 31.4 | 0.2 | 1.5 | 3.5 | 6.8 | 9.2 | 3.3 |
| 31.4 to 34.1 | 0.3 | 1.9 | 4.0 | 7.1 | 10.1 | 3.4 |
| 34.1 to 36.7 | 1.7 | 10.7 | 25.3 | 41.9 | 55.8 | 14.0 |
| 36.7 to 39.3 | 1.5 | 9.4 | 22.7 | 38.9 | 50.4 | 13.4 |
| 39.3 to 41.9 | 3.1 | 18.0 | 44.9 | 75.8 | 99.9 | 25.7 |
| 41.9 to 44.6 | 0.8 | 3.8 | 9.2 | 14.6 | 20.3 | 6.0 |
| 44.6 to 47.2 | 1.6 | 7.5 | 18.1 | 30.1 | 44.9 | 12.5 |
| 47.2 to 49.8 | 0.9 | 5.5 | 13.6 | 22.9 | 31.1 | 7.3 |
| 49.8 to 52.4 | 0.6 | 3.4 | 8.5 | 15.7 | 20.3 | 5.3 |
| 65.5 to 68.1 | 0.0 | 0.0 | 0.1 | 0.0 | 0.1 | 0.0 |
| 68.1 to 70.8 | 0.3 | 2.0 | 7.0 | 10.2 | 16.5 | 3.5 |
| 70.8 to 73.4 | 0.2 | 1.0 | 3.3 | 5.0 | 8.3 | 1.9 |
| 89.1 to 91.7 | 0.4 | 3.3 | 8.4 | 13.9 | 21.9 | 5.4 |
| 91.7 to 94.3 | 0.3 | 2.3 | 5.6 | 8.9 | 14.2 | 3.5 |
| 94.3 to 97.0 | 0.0 | 0.2 | 0.5 | 0.8 | 1.6 | 0.3 |
| 97.0 to 99.6 | 0.2 | 2.1 | 5.3 | 9.6 | 13.2 | 3.7 |
| 99.6 to 102.2 | 1.0 | 5.3 | 12.6 | 22.5 | 32.3 | 8.3 |
| 102.2 to 104.8 | 0.8 | 3.8 | 9.4 | 16.0 | 23.1 | 5.8 |
| 104.8 to 107.5 | 0.1 | 0.8 | 1.9 | 3.2 | 4.3 | 1.1 |
| 112.7 to 115.3 | 0.3 | 0.7 | 2.2 | 4.2 | 5.9 | 1.4 |
| 123.2 to 125.8 | 0.1 | 1.2 | 1.7 | 4.4 | 4.8 | 1.4 |
| 125.8 to 128.4 | 0.1 | 1.3 | 1.9 | 5.0 | 4.8 | 1.5 |
| 128.4 to 131.0 | 0.0 | 0.0 | 0.0 | 0.1 | 0.1 | 0.0 |

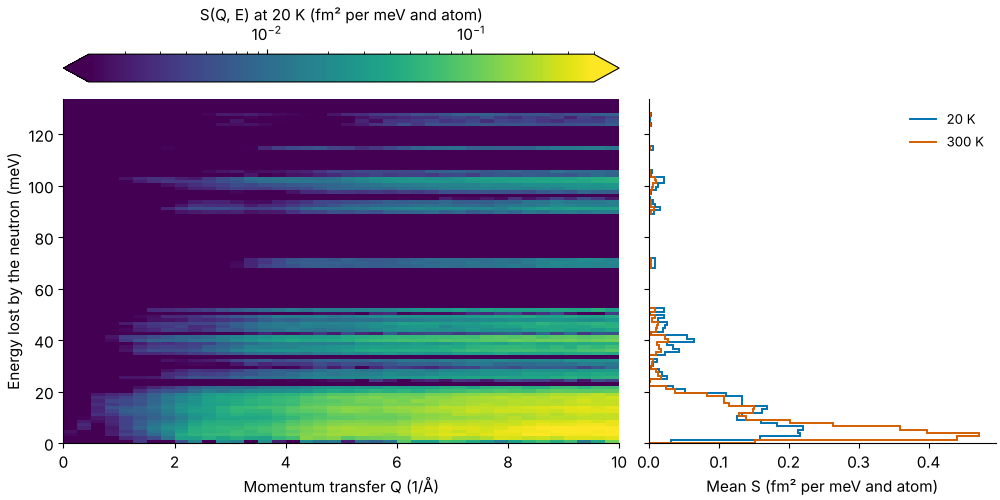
The coherent one-phonon scattering by a powder of S155 at 20 K (left, on a logarithmic scale), and its mean over Q from 2 to 10 1/Å at two temperatures (right). The speckle comes from sampling 100 vectors in each shell of Q.

These are the peaks of the mean spectrum at 20 K. A peak is a bin, 1.31 meV wide, that stands over three combined standard errors above the dip between it and any higher one. The search starts after the first bin that lies wholly above 0.1 THz, and at most the ten highest are listed.

| Energy (meV) | THz | S (fm² per meV and atom) | Standard error of S over ten batches of directions |
| --- | --- | --- | --- |
| 5.9 | 1.43 | 0.2205 | ±0.0009 |
| 13.8 | 3.33 | 0.1695 | ±0.0018 |
| 25.6 | 6.18 | 0.0258 | ±0.0003 |
| 36.0 | 8.71 | 0.0429 | ±0.0003 |
| 40.0 | 9.66 | 0.0647 | ±0.0004 |
| 46.5 | 11.25 | 0.0270 | ±0.0003 |
| 49.1 | 11.88 | 0.0224 | ±0.0004 |
| 51.8 | 12.52 | 0.0221 | ±0.0005 |
| 91.1 | 22.02 | 0.0165 | ±0.0002 |
| 101.6 | 24.56 | 0.0227 | ±0.0001 |

## Limits

As a test, six supercells were drawn from the harmonic phonons' own distribution of displacements, with zero-point motion. This is the rms force that the harmonic constants miss in them, as a share of the whole, at the first of 100, 300 and 600 K where it passes 40%. The test's supercell is smaller than the phonons', and has harmonic constants of its own. A large share need not shift an element's mean frequency much.

| T (K) | All atoms of S155 | O | Na | P | V | As | Nb | Cs |
| --- | --- | --- | --- | --- | --- | --- | --- | --- |
| 300 | 41% | 49% | 35% | 25% | 23% | 27% | 30% | 44% |

The bars cover the sampling alone. Incoherent scattering, absorption, scattering by several phonons and the modes' widths are left out, as is which Q and E an instrument can reach. In S155 41% of the rms force at 300 K isn't harmonic, so its values at that temperature and above are rough. No separate long-range electric term is added to the phonons, so the splitting of longitudinal from transverse optical modes is missing at Γ and rough near it.
